# Phonon polaritons: Lu2Cr3I12F3, polymorph S1

The nominal charges in Lu2Cr3I12F3 are Lu +3, Cr +3, I -1 and F -1.

The modes are from r²SCAN+rVV10 with a Hubbard U of 3.8 eV on Cr, and the response to a field from HSE06, in our DFT code. The log of the vibrations tells of the spins and the U.

Light and a polar vibration of the same frequency mix into a phonon polariton. Its wave vector is k = 2πν√ε(ν), where ε(ν) is ε∞ plus each mode's S/(ν₀² − ν²). The strengths S follow from the Born charges and the modes, and are printed in the log of the infrared spectrum.

With ε∞ of 4.508, 4.919 and 4.075 along x, y and z, and without damping, these give the following. A dash marks a negative permittivity, at which no wave travels. Only the diagonal is used, which is approximate in a crystal of this low symmetry.

| cm⁻¹ | ε xx | ε yy | ε zz | k/2π along x, y, z's fields (cm⁻¹) |
| --- | --- | --- | --- | --- |
| 5.4 | 6.21 | 6.60 | 4.92 | 13 14 12 |
| 10.4 | 6.23 | 6.61 | 4.92 | 26 27 23 |
| 15.4 | 6.26 | 6.65 | 4.94 | 39 40 34 |
| 20.4 | 6.34 | 6.81 | 4.98 | 51 53 46 |
| 25.4 | 6.45 | 6.79 | 5.09 | 64 66 57 |
| 30.4 | 6.42 | 5.76 | 4.94 | 77 73 68 |
| 35.4 | 6.69 | 6.16 | 5.03 | 92 88 79 |
| 40.4 | 9.45 | 6.58 | 5.77 | 124 104 97 |
| 45.4 | 5.97 | 5.47 | 4.78 | 111 106 99 |
| 50.4 | -10.36 | 6.59 | 4.29 | – 129 104 |
| 55.4 | 5.48 | 6.76 | 5.09 | 130 144 125 |
| 60.4 | 12.94 | 6.67 | 19.18 | 217 156 265 |
| 65.4 | 5.95 | 6.95 | 4.79 | 159 172 143 |
| 70.4 | 6.19 | 7.21 | 4.90 | 175 189 156 |
| 75.4 | 6.67 | 7.28 | 5.01 | 195 203 169 |
| 80.4 | 6.02 | 7.39 | 4.96 | 197 219 179 |
| 85.4 | 7.64 | 8.04 | 5.12 | 236 242 193 |
| 90.4 | 13.44 | 10.69 | 5.47 | 331 296 211 |
| 95.4 | 5.31 | 4.86 | 4.79 | 220 210 209 |
| 100.4 | 6.21 | 4.17 | 5.04 | 250 205 226 |
| 105.4 | 8.76 | -8.50 | 6.61 | 312 – 271 |
| 110.4 | 6.31 | 6.51 | 5.03 | 277 282 248 |
| 115.4 | 5.55 | 7.89 | 3.29 | 272 324 209 |
| 120.4 | 7.14 | 3.70 | 5.29 | 322 232 277 |
| 125.4 | 2.77 | 8.07 | 5.59 | 209 356 297 |
| 130.4 | 6.76 | -4.46 | 6.16 | 339 – 324 |
| 135.4 | 9.17 | 4.44 | 8.50 | 410 285 395 |
| 140.4 | 6.60 | 5.44 | 1.41 | 361 327 167 |
| 145.4 | -1.98 | 5.94 | 4.00 | – 354 291 |
| 150.4 | 3.89 | 6.35 | 4.68 | 297 379 325 |
| 155.4 | 4.98 | 6.81 | 5.08 | 347 405 350 |
| 160.4 | 5.61 | 7.55 | 5.46 | 380 441 375 |
| 165.4 | 6.19 | 10.28 | 5.96 | 411 530 404 |
| 170.4 | 6.95 | 1.74 | 6.80 | 449 225 444 |
| 175.4 | 8.59 | 5.27 | 8.96 | 514 403 525 |
| 180.4 | 28.56 | 6.14 | 38.17 | 964 447 1115 |
| 185.4 | 1.89 | 6.72 | -1.51 | 255 481 – |
| 190.4 | 4.46 | 7.31 | 1.88 | 402 515 261 |
| 195.4 | 5.57 | 8.04 | 2.96 | 461 554 336 |
| 200.4 | 6.61 | 9.19 | 3.55 | 515 608 378 |
| 205.4 | 8.23 | 11.75 | 3.99 | 589 704 411 |
| 210.4 | 13.36 | -13.22 | 4.49 | 769 – 446 |
| 215.4 | -16.62 | 83.86 | 4.04 | – 1973 433 |
| 220.4 | 1.49 | 3.30 | 5.14 | 269 401 500 |
| 225.4 | 6.34 | 944.62 | 6.77 | 568 6928 587 |
| 230.4 | -1.17 | -2.98 | 9.52 | – – 711 |
| 235.4 | 1.04 | 0.54 | 6.04 | 240 173 578 |
| 240.4 | 2.40 | 1.90 | 2.73 | 372 332 397 |
| 245.4 | 4.33 | 2.67 | 11.35 | 511 401 827 |
| 250.4 | 2.99 | 3.18 | 1.40 | 433 447 297 |
| 255.4 | 3.41 | 3.55 | 2.50 | 471 481 404 |
| 260.4 | 3.66 | 3.84 | 2.91 | 498 510 445 |
| 265.4 | 3.84 | 4.08 | 3.16 | 520 536 472 |
| 270.4 | 4.00 | 4.29 | 3.33 | 541 560 493 |
| 275.4 | 4.13 | 4.47 | 3.46 | 559 582 512 |
| 280.4 | 4.24 | 4.65 | 3.56 | 577 604 529 |
| 285.4 | 4.34 | 4.82 | 3.66 | 595 627 546 |
| 290.4 | 4.44 | 5.00 | 3.75 | 612 649 562 |
| 295.4 | 4.54 | 5.20 | 3.84 | 629 674 579 |
| 300.4 | 4.65 | 5.43 | 3.96 | 647 700 598 |
| 305.4 | 4.80 | 5.72 | 4.24 | 669 731 629 |
| 310.4 | 4.02 | 6.14 | 1.80 | 622 769 417 |
| 315.4 | 4.74 | 6.84 | 3.68 | 687 825 605 |
| 320.4 | 4.89 | 8.44 | 3.89 | 709 931 632 |
| 325.4 | 5.02 | 19.43 | 4.04 | 729 1434 654 |
| 330.4 | 5.18 | -1.11 | 4.19 | 752 – 677 |
| 335.4 | 5.40 | 3.06 | 4.43 | 779 586 706 |
| 340.4 | 5.83 | 4.56 | 4.97 | 822 727 759 |
| 345.4 | 8.33 | 6.14 | 8.47 | 997 856 1005 |
| 350.4 | 3.56 | 11.33 | 1.46 | 661 1180 423 |
| 355.4 | 4.67 | -6.99 | 2.92 | 768 – 608 |
| 360.4 | 5.05 | 0.73 | 3.31 | 810 308 655 |
| 365.4 | 5.31 | 2.15 | 3.50 | 842 536 683 |
| 370.4 | 5.57 | 2.78 | 3.62 | 874 618 705 |
| 375.4 | 5.85 | 3.15 | 3.71 | 908 666 723 |
| 380.4 | 6.19 | 3.40 | 3.79 | 946 702 741 |
| 385.4 | 6.64 | 3.59 | 3.87 | 993 730 758 |
| 390.4 | 7.30 | 3.73 | 3.96 | 1055 754 777 |
| 395.4 | 8.38 | 3.85 | 4.08 | 1144 775 799 |
| 400.4 | 10.51 | 3.94 | 4.30 | 1298 795 830 |
| 405.4 | 16.94 | 4.03 | 4.89 | 1669 814 897 |
| 410.4 | -844.96 | 4.11 | -72.80 | – 832 – |
| 415.4 | -8.11 | 4.18 | 2.67 | – 849 678 |
| 420.4 | -1.96 | 4.25 | 3.23 | – 867 756 |
| 425.4 | 0.11 | 4.33 | 3.43 | 142 885 788 |
| 430.4 | 1.16 | 4.42 | 3.54 | 463 905 810 |
| 435.4 | 1.79 | 4.55 | 3.60 | 583 929 827 |
| 440.4 | 2.22 | 4.80 | 3.65 | 656 965 842 |
| 445.4 | 2.52 | 5.94 | 3.69 | 708 1086 855 |
| 450.4 | 2.75 | 2.80 | 3.72 | 748 753 868 |
| 455.4 | 2.94 | 3.82 | 3.74 | 780 890 881 |
| 460.4 | 3.08 | 4.05 | 3.76 | 808 927 893 |
| 465.4 | 3.20 | 4.16 | 3.78 | 833 949 904 |
| 470.4 | 3.30 | 4.23 | 3.79 | 855 968 916 |
| 475.4 | 3.39 | 4.28 | 3.81 | 875 984 927 |
| 480.4 | 3.47 | 4.32 | 3.82 | 894 999 939 |
| 485.4 | 3.53 | 4.35 | 3.83 | 912 1013 950 |
| 490.4 | 3.59 | 4.38 | 3.84 | 929 1026 961 |
| 495.4 | 3.64 | 4.40 | 3.85 | 945 1040 972 |
| 500.4 | 3.69 | 4.43 | 3.86 | 961 1053 983 |
| 505.4 | 3.73 | 4.45 | 3.86 | 976 1066 993 |
| 510.4 | 3.76 | 4.46 | 3.87 | 990 1078 1004 |
| 515.4 | 3.80 | 4.48 | 3.88 | 1004 1091 1015 |
| 520.4 | 3.83 | 4.49 | 3.88 | 1018 1103 1026 |
| 525.4 | 3.86 | 4.51 | 3.89 | 1032 1116 1036 |
| 530.4 | 3.88 | 4.52 | 3.90 | 1045 1128 1047 |
| 535.4 | 3.91 | 4.53 | 3.90 | 1058 1140 1057 |
| 540.4 | 3.93 | 4.55 | 3.91 | 1071 1152 1068 |
| 545.4 | 3.95 | 4.56 | 3.91 | 1084 1164 1078 |
| 550.4 | 3.97 | 4.57 | 3.91 | 1097 1176 1089 |
| 555.4 | 3.99 | 4.58 | 3.92 | 1109 1188 1099 |
| 560.4 | 4.01 | 4.59 | 3.92 | 1122 1200 1110 |

Where some of the whole tensor's principal values are negative and others positive the crystal is hyperbolic, and guides light on cones. These are the ranges over which the number of negative values stays the same, leaving out those narrower than 3 cm⁻¹:

| From (cm⁻¹) | To (cm⁻¹) | Signs |
| --- | --- | --- |
| 181 | 189 | one principal value negative |
| 216 | 219 | two negative |
| 327 | 331 | one principal value negative |
| 347 | 350 | one principal value negative |
| 353 | 359 | one principal value negative |
| 410 | 426 | one principal value negative |

A flat face binds a surface polariton near where ε rises through −1, and a small sphere resonates where it rises through −2. Taking each axis as if it were isotropic, and leaving out crossings that lie within 1 cm⁻¹ of a mode with strength along that axis:

| Axis | ε = −1 (cm⁻¹) | ε = −2 (cm⁻¹) |
| --- | --- | --- |
| x | 146, 184, 218, 230, 233, 422 | 145, 183, 218, 230, 233, 420 |
| y | 131, 170, 219, 232, 330, 358 | 131, 169, 219, 231, 330, 357 |
| z | 139, 186, 233, 237, 248, 349, 412 | 139, 185, 233, 248, 348 |

With a break of under 0.5 cm⁻¹ taken as none, the widest band in which ε is under −1 is 410.3–422.2 cm⁻¹ along x, 225.4–232.5 cm⁻¹ along y and 181.2–185.8 cm⁻¹ along z. Such a band can end within 1 cm⁻¹ of a mode, and so at a crossing that the table leaves out.

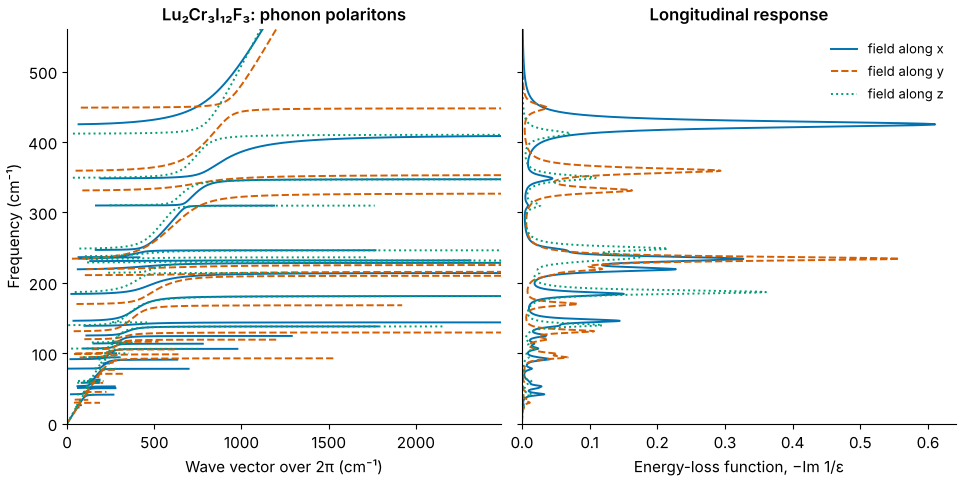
Left: the dispersion of light in polymorph S1 of Lu2Cr3I12F3, without damping, for a field along each Cartesian axis. No wave travels where a curve is missing. Right: the energy-loss function with the assumed widths, which peaks at the longitudinal frequencies.

The widest ranges over which it is hyperbolic without a break, on a grid with steps of 0.09 cm⁻¹, are 410–426, 225–236 and 181–189 cm⁻¹.
